# Powder patterns and thermal motion: RbYbAu3, polymorph S17

DFT here is VASP in r²SCAN+rVV10.

The nominal charges in RbYbAu3 are Rb +1, Yb +2 and Au -1.

The phonons here are calculated in the learned interatomic potential that was used for the structure search.

A powder pattern is how a laboratory would recognise the phase. The lines' places follow from the cell by Bragg's law, λ = 2d sin θ, and their strengths from the structure factor F = Σ f·exp(−2π² g·U·g)·exp(2πi g·r), summed over the atoms. Here g is the reciprocal vector of length 1/d, r an atom's place, U its tensor of mean square displacements, and f its scattering strength. For X-rays f starts at the atomic number and falls with sin θ/λ, and for neutrons it's a fixed length, which doesn't grow with the atomic number. Both come from standard tables for neutral, natural atoms. The wavelength is set to λ = 1.5406 Å (copper Kα₁) throughout.

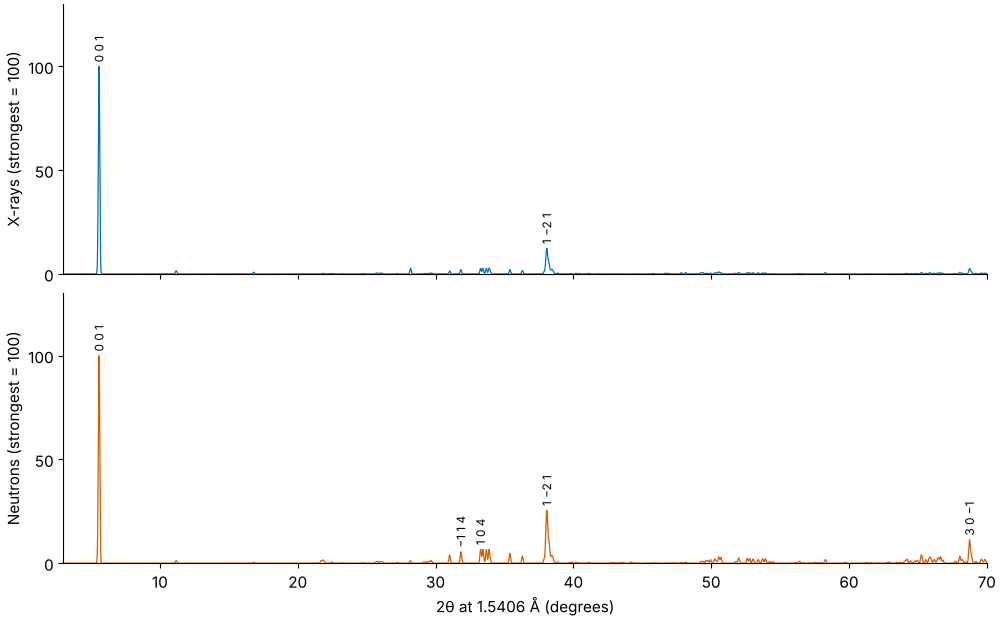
The calculated powder pattern of S17, for X-rays (top) and neutrons (bottom). Lines are given a full width of 0.12°, and some strong peaks are labelled, in the conventional cell of S17, by the reflection that adds the most at their top.

## Polymorph S17

DFT's static cell, in P-1, has a = 4.726, b = 4.730 and c = 15.984 Å, with α = 95.3°, β = 92.8° and γ = 120.0°. No thermal expansion could be calculated for it, so that cell is used, and a warm sample's lines would shift.

### Thermal motion

An atom of mass m has U = Σ E·e·e*/(m·ω²), averaged over the mesh's wave vectors and summed over the branches, where E is a mode's energy with its zero-point part and e the atom's part of its eigenvector. These come from the learned potential's harmonic phonons, on a mesh of 18×18×4. A finite mesh misses a little of the longest waves' motion. At 300 K the distinct sites have the following, in Å², with B = 8π²U for the mean.

| Element and Wyckoff letter | x | y | z | Least U | Middle | Greatest | Mean U | B |
| --- | --- | --- | --- | --- | --- | --- | --- | --- |
| Rb i | 0.8517 | 0.8176 | 0.1511 | 0.0237 | 0.0342 | 0.0354 | 0.0311 | 2.46 |
| Yb i | 0.9547 | 0.9443 | 0.3927 | 0.0125 | 0.0137 | 0.0140 | 0.0134 | 1.06 |
| Au i | 0.4174 | 0.7699 | 0.6979 | 0.0105 | 0.0117 | 0.0327 | 0.0183 | 1.44 |
| Au i | 0.2495 | 0.5638 | 0.3021 | 0.0105 | 0.0117 | 0.0328 | 0.0183 | 1.44 |
| Au i | 0.6665 | 0.3331 | 0.5000 | 0.0104 | 0.0117 | 0.0218 | 0.0146 | 1.16 |

| T (K) | Mean U of Rb | Mean U of Yb | Mean U of Au |
| --- | --- | --- | --- |
| 0 | 0.0035 | 0.0014 | 0.0015 |
| 100 | 0.0108 | 0.0047 | 0.0059 |
| 200 | 0.0209 | 0.0090 | 0.0114 |
| 300 | 0.0311 | 0.0134 | 0.0171 |
| 400 | 0.0414 | 0.0178 | 0.0227 |
| 600 | 0.0620 | 0.0267 | 0.0340 |
| 900 | 0.0930 | 0.0400 | 0.0510 |

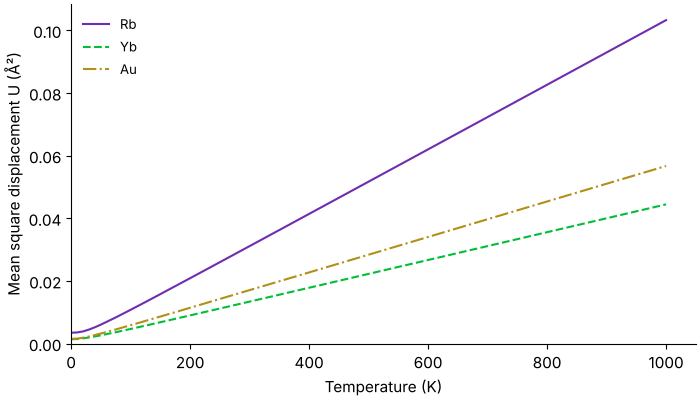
The harmonic mean square displacement along one direction in S17, averaged over directions and over each element's atoms. What remains at 0 K is zero-point motion.

### The strongest X-ray line, worked through

For 0 0 1, d = 15.8172 Å, so 2θ = 5.58° and sin θ/λ = 0.0316 per Å. Each element's sum is over its atoms in the calculated cell of 10, and holds their phases and thermal factors.

| Element | f (electrons) | Sum, real part | Imaginary part |
| --- | --- | --- | --- |
| Rb | 36.55 | 1.162 | 0.000 |
| Yb | 69.46 | −1.561 | 0.000 |
| Au | 78.54 | −3.279 | 0.000 |

Adding f times each sum gives |F| = 323.5 electrons. The line's strength is |F|² times the number of equivalent reflections, 2, times the Lorentz and polarisation factor (1 + cos²2θ)/(sin²θ·cos θ) = 840.3. Neutrons have the same form without the factor 1 + cos²2θ.

### Lines

From 2θ = 3.1° to 70°, 65 distinct reflections reach 1% of the strongest for X-rays or for neutrons. Reflections that overlap are listed apart.

| h k l | d (Å) | 2θ (°) | Equivalents | X-ray F (electrons) | X-ray strength (strongest = 100) | Neutron F (fm) | Neutron strength (strongest = 100) |
| --- | --- | --- | --- | --- | --- | --- | --- |
| 0 0 1 | 15.8172 | 5.58 | 2 | 323.5 | 100.0 | 36.2 | 100.0 |
| 0 0 2 | 7.9086 | 11.18 | 2 | 82.0 | 1.6 | 7.9 | 1.2 |
| 1 −1 0 | 4.0922 | 21.70 | 2 | 28.6 | 0.0 | 15.2 | 1.2 |
| 0 0 5 | 3.1634 | 28.19 | 2 | 280.3 | 2.8 | 19.1 | 1.2 |
| 1 0 −4 | 3.0069 | 29.69 | 2 | 120.7 | 0.5 | 21.3 | 1.3 |
| 1 −1 4 | 2.8802 | 31.03 | 2 | 225.4 | 1.5 | 38.9 | 4.0 |
| −1 1 4 | 2.8084 | 31.84 | 2 | 275.1 | 2.0 | 46.9 | 5.5 |
| 1 0 4 | 2.6908 | 33.27 | 2 | 325.0 | 2.6 | 53.8 | 6.7 |
| 0 1 −5 | 2.6774 | 33.44 | 2 | 328.4 | 2.6 | 54.0 | 6.6 |
| 0 1 4 | 2.6585 | 33.69 | 2 | 329.7 | 2.6 | 53.9 | 6.5 |
| 1 0 −5 | 2.6432 | 33.89 | 2 | 331.8 | 2.6 | 53.8 | 6.4 |
| 1 −1 5 | 2.5339 | 35.40 | 2 | 313.2 | 2.1 | 47.9 | 4.7 |
| −1 1 5 | 2.4728 | 36.30 | 2 | 285.6 | 1.7 | 41.7 | 3.4 |
| 1 0 5 | 2.3734 | 37.88 | 2 | 227.7 | 1.0 | 30.3 | 1.7 |
| 1 1 −1 | 2.3651 | 38.01 | 2 | 545.8 | 5.5 | 80.3 | 11.6 |
| 0 1 −6 | 2.3620 | 38.07 | 2 | 217.1 | 0.9 | 28.4 | 1.5 |
| 1 −2 1 | 2.3612 | 38.08 | 2 | 496.0 | 4.5 | 72.1 | 9.3 |
| 2 −1 0 | 2.3598 | 38.10 | 2 | 508.5 | 4.7 | 74.1 | 9.9 |
| 1 −2 0 | 2.3547 | 38.19 | 2 | 422.8 | 3.3 | 60.0 | 6.4 |
| −2 1 1 | 2.3511 | 38.25 | 2 | 402.5 | 2.9 | 56.8 | 5.7 |
| 0 1 5 | 2.3461 | 38.34 | 2 | 208.8 | 0.8 | 27.0 | 1.3 |
| 1 1 0 | 2.3413 | 38.42 | 2 | 290.6 | 1.5 | 39.0 | 2.7 |
| 1 1 −2 | 2.3370 | 38.49 | 2 | 242.6 | 1.1 | 31.7 | 1.8 |
| 1 0 −6 | 2.3334 | 38.55 | 2 | 199.4 | 0.7 | 25.4 | 1.1 |
| 2 −2 4 | 1.8363 | 49.61 | 2 | 163.4 | 0.3 | 32.0 | 1.2 |
| 2 0 3 | 1.8312 | 49.75 | 2 | 174.7 | 0.3 | 34.2 | 1.3 |
| 0 2 −5 | 1.8245 | 49.95 | 2 | 201.5 | 0.4 | 39.0 | 1.7 |
| 0 2 3 | 1.8138 | 50.26 | 2 | 219.4 | 0.5 | 42.3 | 2.0 |
| 2 0 −5 | 1.8044 | 50.54 | 2 | 239.2 | 0.6 | 45.7 | 2.3 |
| −2 2 4 | 1.7988 | 50.71 | 2 | 244.8 | 0.6 | 46.7 | 2.4 |
| 0 0 9 | 1.7575 | 51.99 | 2 | 267.5 | 0.7 | 48.1 | 2.4 |
| 2 −2 5 | 1.7382 | 52.61 | 2 | 272.9 | 0.7 | 47.6 | 2.3 |
| 2 0 4 | 1.7327 | 52.79 | 2 | 270.8 | 0.6 | 46.9 | 2.2 |
| 0 2 −6 | 1.7253 | 53.03 | 2 | 263.5 | 0.6 | 44.5 | 2.0 |
| 0 2 4 | 1.7141 | 53.41 | 2 | 253.2 | 0.5 | 41.9 | 1.8 |
| 2 0 −6 | 1.7044 | 53.74 | 2 | 239.0 | 0.5 | 38.5 | 1.5 |
| −2 2 5 | 1.6986 | 53.93 | 2 | 231.7 | 0.4 | 36.9 | 1.3 |
| 0 0 10 | 1.5817 | 58.29 | 2 | 318.4 | 0.7 | 44.5 | 1.7 |
| −1 2 8 | 1.4492 | 64.22 | 2 | 159.5 | 0.1 | 36.6 | 1.0 |
| −2 1 9 | 1.4443 | 64.46 | 2 | 171.9 | 0.2 | 38.4 | 1.1 |
| 0 0 11 | 1.4379 | 64.78 | 2 | 219.9 | 0.3 | 37.5 | 1.0 |
| −1 3 3 | 1.4345 | 64.96 | 2 | 203.3 | 0.2 | 42.5 | 1.3 |
| 3 −2 4 | 1.4291 | 65.23 | 2 | 216.0 | 0.3 | 44.6 | 1.5 |
| −3 1 5 | 1.4291 | 65.23 | 2 | 218.9 | 0.3 | 45.2 | 1.5 |
| 2 −3 5 | 1.4278 | 65.30 | 2 | 223.1 | 0.3 | 45.8 | 1.5 |
| 2 1 3 | 1.4224 | 65.58 | 2 | 232.6 | 0.3 | 47.3 | 1.6 |
| 1 2 3 | 1.4179 | 65.81 | 2 | 238.0 | 0.3 | 47.9 | 1.7 |
| 1 2 −6 | 1.4164 | 65.89 | 2 | 241.7 | 0.3 | 48.1 | 1.7 |
| 1 1 8 | 1.4149 | 65.97 | 2 | 224.1 | 0.3 | 44.7 | 1.5 |
| 2 1 −6 | 1.4110 | 66.18 | 2 | 244.7 | 0.3 | 47.9 | 1.7 |
| 1 1 −10 | 1.4064 | 66.42 | 2 | 241.5 | 0.3 | 46.3 | 1.5 |
| −2 3 4 | 1.4051 | 66.49 | 2 | 240.9 | 0.3 | 46.5 | 1.6 |
| 3 −1 4 | 1.4022 | 66.64 | 2 | 241.0 | 0.3 | 46.2 | 1.5 |
| −3 2 5 | 1.4021 | 66.65 | 2 | 239.2 | 0.3 | 45.8 | 1.5 |
| 1 −3 6 | 1.3990 | 66.82 | 2 | 236.0 | 0.3 | 44.3 | 1.4 |
| 2 −1 9 | 1.3772 | 68.02 | 2 | 269.9 | 0.4 | 47.2 | 1.6 |
| 1 −2 10 | 1.3735 | 68.23 | 2 | 274.7 | 0.4 | 47.2 | 1.6 |
| 0 3 −2 | 1.3650 | 68.71 | 2 | 363.8 | 0.6 | 63.4 | 2.8 |
| 3 0 −1 | 1.3642 | 68.76 | 2 | 390.7 | 0.7 | 68.7 | 3.2 |
| 0 3 −1 | 1.3642 | 68.76 | 2 | 335.3 | 0.5 | 57.7 | 2.3 |
| 3 −3 0 | 1.3641 | 68.76 | 2 | 384.4 | 0.7 | 67.6 | 3.1 |
| 3 0 −2 | 1.3621 | 68.88 | 2 | 291.3 | 0.4 | 49.3 | 1.7 |
| 3 −3 1 | 1.3620 | 68.88 | 2 | 293.6 | 0.4 | 49.8 | 1.7 |
| −1 2 9 | 1.3495 | 69.61 | 2 | 283.6 | 0.4 | 45.8 | 1.4 |
| −2 1 10 | 1.3451 | 69.87 | 2 | 285.3 | 0.4 | 45.5 | 1.4 |

## Limits

As a test, six supercells were drawn from the harmonic phonons' own distribution of displacements, with zero-point motion. This is the rms force that the harmonic constants miss in them, as a share of the whole, at the first of 100, 300 and 600 K where it passes 40%. The test's supercell is smaller than the phonons', and has harmonic constants of its own. A large share need not shift an element's mean frequency much.

| T (K) | All atoms of S17 | Rb | Yb | Au |
| --- | --- | --- | --- | --- |
| 600 | 50% | 49% | 41% | 52% |

Texture, absorption, anomalous scattering and diffuse scattering are left out. The peaks' angles have no error bar, since the learned potential's relaxed structure is too far from DFT's for their lines to be compared. No thermal expansion could be calculated for S17, so its cell is the static one, and a warm sample's lines would shift. For these phonons DFT's structure of S17 was relaxed afresh in the learned potential, which changed it by −2.3% in volume and up to 0.31 Å in an atom's place. Only the thermal motion and expansion come from the result, which can differ from the search's structure too. With the force constants interpolated between the supercell's own wave vectors, S17 has imaginary modes down to 0.02i THz, which are left out of any sum that meets them. They may be artefacts of that interpolation. In S17 50% of the rms force at 600 K isn't harmonic, so its values at that temperature and above are rough. No separate long-range electric term is added to the phonons, so the splitting of longitudinal from transverse optical modes is missing at Γ and rough near it.

Relaxed in the learned potential, S17 has the same structure as S2, with no atom over 0.02 Å from its counterpart. So the thermal motion and expansion here are that one structure's, and can't tell those polymorphs apart.
